# Thermoelectric transport: K2CrPdO5, polymorph S43

The bands are VASP's, in r²SCAN, with a Hubbard U where the polymorph has one.

The nominal charges in K2CrPdO5 are K +1, Cr +6, Pd +2 and O -2.

## Thermoelectric transport in K2CrPdO5 (S43)

The values are those of state S43, which stands for the polymorph. The bands, and any rates of scattering, are those of the calculation of the carriers.

### From the bands alone

The Seebeck coefficient S is the mean entropy that a carrier takes with it, over its charge. It depends on how the time between collisions changes with energy, and not on its size, so with few carriers, all of one kind, the bands nearly settle it. Rigid bands are filled to each doping. Two simple models show how much it hangs on the scattering: one time for all carriers, and a rate in proportion to the density of states, as sound waves give. σ/τ is the conductivity for each second of that one time. A mean S is tr(σS)/tr σ, in which each direction counts by its conductivity, so off-diagonal terms can put it outside the three entries shown. The second model's rate can turn the sign of S, which is that model's doing and no prediction. Where heat excites about as many carriers as the doping gives, electrons and holes cancel in S, which then hangs on the gap and on the ratio of their times.

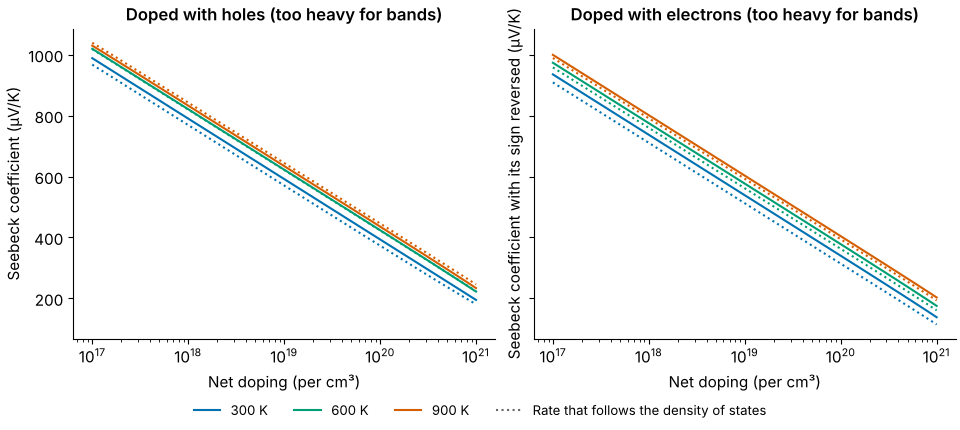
The Seebeck coefficient of K2CrPdO5 (S43) from its bands alone, for grains side by side. Solid lines give every carrier the same time between collisions, and dotted ones a rate of scattering in proportion to the density of states. Where the carriers are too heavy for bands, the values are only formal.

With holes, which are too heavy for band transport, so that these are formal values, BoltzTraP2's sums give the following, with S in μV/K:

| T (K) | Net doping per cm³ | Fermi level into the band (eV) | S xx | S yy | S zz | Mean S | Mean S in the second model | σ/τ (S/(m s)) |
| --- | --- | --- | --- | --- | --- | --- | --- | --- |
| 300 | 10¹⁷ | −0.250 | +973 | +999 | +916 | +989 | +968 | 1.20×10¹⁴ |
| 300 | 3×10¹⁷ | −0.222 | +879 | +904 | +822 | +894 | +873 | 3.60×10¹⁴ |
| 300 | 10¹⁸ | −0.191 | +775 | +801 | +718 | +790 | +769 | 1.20×10¹⁵ |
| 300 | 3×10¹⁸ | −0.162 | +680 | +706 | +623 | +696 | +674 | 3.60×10¹⁵ |
| 300 | 10¹⁹ | −0.131 | +577 | +602 | +519 | +592 | +571 | 1.20×10¹⁶ |
| 300 | 3×10¹⁹ | −0.103 | +482 | +507 | +425 | +497 | +476 | 3.59×10¹⁶ |
| 300 | 10²⁰ | −0.071 | +380 | +403 | +321 | +393 | +373 | 1.19×10¹⁷ |
| 300 | 3×10²⁰ | −0.042 | +289 | +308 | +226 | +299 | +280 | 3.50×10¹⁷ |
| 300 | 10²¹ | −0.006 | +198 | +202 | +121 | +195 | +180 | 1.10×10¹⁸ |
| 600 | 10¹⁷ | −0.545 | +1023 | +1023 | +979 | +1020 | +1018 | 7.36×10¹³ |
| 600 | 3×10¹⁷ | −0.489 | +928 | +928 | +884 | +925 | +924 | 2.21×10¹⁴ |
| 600 | 10¹⁸ | −0.426 | +824 | +824 | +780 | +821 | +820 | 7.36×10¹⁴ |
| 600 | 3×10¹⁸ | −0.369 | +730 | +729 | +686 | +726 | +725 | 2.21×10¹⁵ |
| 600 | 10¹⁹ | −0.307 | +626 | +626 | +582 | +623 | +622 | 7.35×10¹⁵ |
| 600 | 3×10¹⁹ | −0.250 | +531 | +531 | +487 | +528 | +527 | 2.20×10¹⁶ |
| 600 | 10²⁰ | −0.188 | +427 | +427 | +383 | +424 | +423 | 7.31×10¹⁶ |
| 600 | 3×10²⁰ | −0.130 | +332 | +331 | +289 | +329 | +328 | 2.16×10¹⁷ |
| 600 | 10²¹ | −0.063 | +227 | +225 | +184 | +222 | +223 | 6.85×10¹⁷ |
| 900 | 10¹⁷ | −0.848 | +1032 | +1031 | +1009 | +1030 | +1039 | 5.29×10¹³ |
| 900 | 3×10¹⁷ | −0.763 | +939 | +938 | +916 | +936 | +946 | 1.59×10¹⁴ |
| 900 | 10¹⁸ | −0.670 | +835 | +834 | +812 | +833 | +843 | 5.29×10¹⁴ |
| 900 | 3×10¹⁸ | −0.584 | +740 | +740 | +717 | +738 | +748 | 1.59×10¹⁵ |
| 900 | 10¹⁹ | −0.491 | +637 | +636 | +614 | +634 | +644 | 5.28×10¹⁵ |
| 900 | 3×10¹⁹ | −0.406 | +542 | +541 | +519 | +540 | +550 | 1.58×10¹⁶ |
| 900 | 10²⁰ | −0.312 | +438 | +437 | +415 | +436 | +446 | 5.25×10¹⁶ |
| 900 | 3×10²⁰ | −0.225 | +342 | +341 | +320 | +340 | +351 | 1.56×10¹⁷ |
| 900 | 10²¹ | −0.127 | +236 | +235 | +216 | +234 | +246 | 4.96×10¹⁷ |

With four different tenths of the k-points left out of the fit, the mean S at 300 K and 10¹⁹ holes per cm³ is +591.3, +591.6, +592.5 and +591.4.

With electrons, which are too heavy for band transport, so that these are formal values, BoltzTraP2's sums give the following, with S in μV/K:

| T (K) | Net doping per cm³ | Fermi level into the band (eV) | S xx | S yy | S zz | Mean S | Mean S in the second model | σ/τ (S/(m s)) |
| --- | --- | --- | --- | --- | --- | --- | --- | --- |
| 300 | 10¹⁷ | −0.238 | −962 | −938 | −911 | −935 | −909 | 4.33×10¹⁴ |
| 300 | 3×10¹⁷ | −0.210 | −867 | −844 | −816 | −841 | −814 | 1.30×10¹⁵ |
| 300 | 10¹⁸ | −0.179 | −763 | −740 | −713 | −737 | −711 | 4.33×10¹⁵ |
| 300 | 3×10¹⁸ | −0.150 | −669 | −645 | −618 | −642 | −616 | 1.30×10¹⁶ |
| 300 | 10¹⁹ | −0.119 | −565 | −541 | −514 | −539 | −512 | 4.32×10¹⁶ |
| 300 | 3×10¹⁹ | −0.091 | −470 | −447 | −419 | −444 | −418 | 1.29×10¹⁷ |
| 300 | 10²⁰ | −0.059 | −367 | −343 | −316 | −340 | −314 | 4.25×10¹⁷ |
| 300 | 3×10²⁰ | −0.028 | −273 | −247 | −222 | −245 | −219 | 1.23×10¹⁸ |
| 300 | 10²¹ | +0.010 | −172 | −139 | −119 | −138 | −114 | 3.61×10¹⁸ |
| 600 | 10¹⁷ | −0.525 | −1012 | −973 | −962 | −974 | −958 | 2.23×10¹⁴ |
| 600 | 3×10¹⁷ | −0.468 | −917 | −879 | −867 | −879 | −864 | 6.69×10¹⁴ |
| 600 | 10¹⁸ | −0.406 | −813 | −775 | −764 | −775 | −760 | 2.23×10¹⁵ |
| 600 | 3×10¹⁸ | −0.349 | −719 | −680 | −669 | −681 | −665 | 6.68×10¹⁵ |
| 600 | 10¹⁹ | −0.287 | −615 | −577 | −565 | −577 | −561 | 2.23×10¹⁶ |
| 600 | 3×10¹⁹ | −0.230 | −520 | −482 | −470 | −482 | −467 | 6.66×10¹⁶ |
| 600 | 10²⁰ | −0.167 | −416 | −378 | −366 | −378 | −363 | 2.20×10¹⁷ |
| 600 | 3×10²⁰ | −0.108 | −322 | −282 | −271 | −282 | −267 | 6.40×10¹⁷ |
| 600 | 10²¹ | −0.041 | −217 | −174 | −165 | −175 | −161 | 1.92×10¹⁸ |
| 900 | 10¹⁷ | −0.827 | −1053 | −998 | −992 | −1000 | −989 | 1.37×10¹⁴ |
| 900 | 3×10¹⁷ | −0.741 | −958 | −903 | −897 | −905 | −895 | 4.10×10¹⁴ |
| 900 | 10¹⁸ | −0.648 | −854 | −799 | −793 | −801 | −791 | 1.37×10¹⁵ |
| 900 | 3×10¹⁸ | −0.563 | −760 | −705 | −699 | −707 | −696 | 4.10×10¹⁵ |
| 900 | 10¹⁹ | −0.469 | −656 | −601 | −595 | −603 | −593 | 1.36×10¹⁶ |
| 900 | 3×10¹⁹ | −0.384 | −561 | −506 | −500 | −508 | −498 | 4.08×10¹⁶ |
| 900 | 10²⁰ | −0.290 | −458 | −402 | −396 | −404 | −394 | 1.35×10¹⁷ |
| 900 | 3×10²⁰ | −0.203 | −363 | −307 | −301 | −309 | −299 | 3.95×10¹⁷ |
| 900 | 10²¹ | −0.105 | −260 | −200 | −196 | −203 | −193 | 1.21×10¹⁸ |

With four different tenths of the k-points left out of the fit, the mean S at 300 K and 10¹⁹ electrons per cm³ is −537.4, −539.5, −538.4 and −538.6.

### Limits

The error bar on a Seebeck coefficient from the bands alone is its largest change when a tenth of the k-points is left out of the fit. That covers the sampling alone, and not the functional or the model. Two of the holes' bands meet within 0.1 eV of the edge. The series rounds such a crossing, which can move the mass by more than its error bar. Two of the electrons' bands meet within 0.1 eV of the edge. The series rounds such a crossing, which can move the mass by more than its error bar. Spin–orbit coupling is left out of S43, though heavy elements make up much of a band edge in the run that relaxed the cell, so that side's mass is uncertain. No power factor is given for holes. The holes' conductivity mass is over 3 electron masses, so they would go only about an atomic spacing between collisions, and band transport doesn't describe them. No power factor is given for electrons. The electrons' conductivity mass is over 3 electron masses, so they would go only about an atomic spacing between collisions, and band transport doesn't describe them. The holes are so heavy that they may hop, and the Seebeck coefficient of a band then doesn't apply. The electrons are so heavy that they may hop, and the Seebeck coefficient of a band then doesn't apply. The bands are taken as rigid, and as they are at 0 K. Whether the crystal can be doped so far, or survives these temperatures, isn't decided here.
